# The vibrations of Y2V4Cu3O16

The nominal charges in Y2V4Cu3O16 are Y +3, V +5, Cu +2 and O -2. These are the harmonic vibrations of its low states, in a learned interatomic potential.

## S1, at 0.0 meV/atom

Harmonic phonons, in a supercell of 75 atoms: the mean frequency is 11.53 THz and the highest 28.45 THz.
At the few wave vectors tested for instability, no mode lies below 0.3i THz.
The zero-point energy is 71.5 meV/atom. The vibrational free energy is 44.0 meV/atom at 300 K and -161.6 at 900 K, with entropies of 2.33 and 5.21 k per atom.

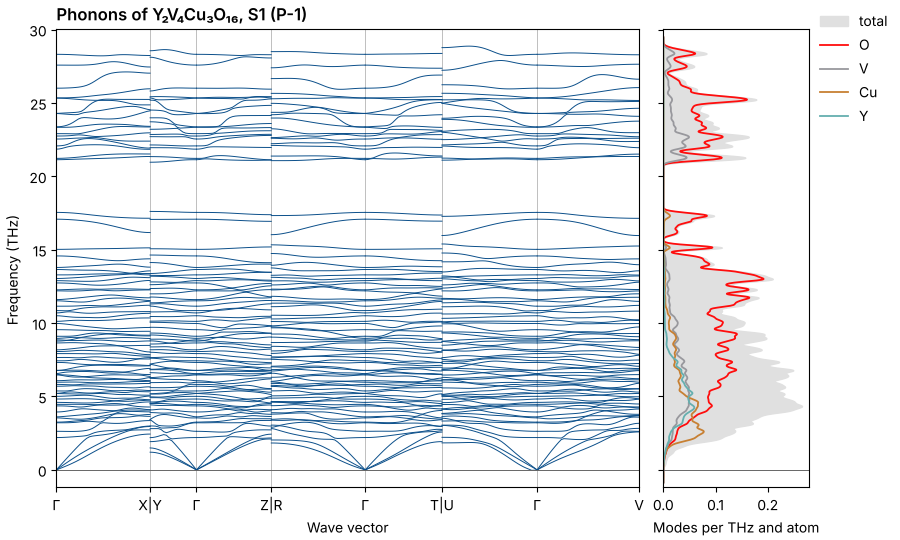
The phonon dispersion of S1, the lowest state, and its density of states by element, from finite displacements in a supercell of 800 atoms in the learned potential, with no splitting of longitudinal and transverse optical modes at Γ. No branch is imaginary by more than 0.1i THz. The top tenth of the frequency range, which ends near 28.9 THz, is 75% O and 24% V by kinetic energy, and the lowest 15% of the modes are 37% Cu, 28% O, 19% Y and 16% V.

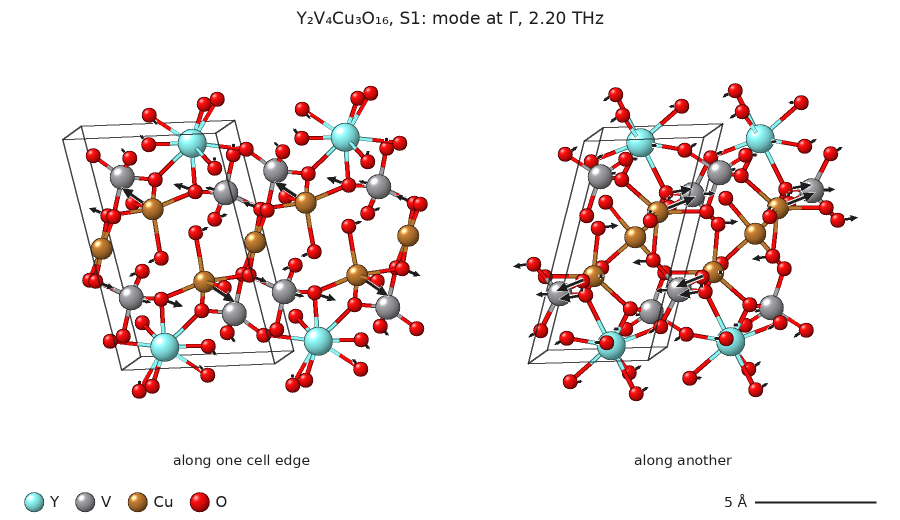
The lowest optical mode at Γ, in S1: 2.20 THz (73 cm⁻¹). By kinetic energy it is 72% Cu, 17% O and 10% V. The arrows give the atoms' displacements, much enlarged and seen along two edges of the cell. Those under 15% of the largest are left out.

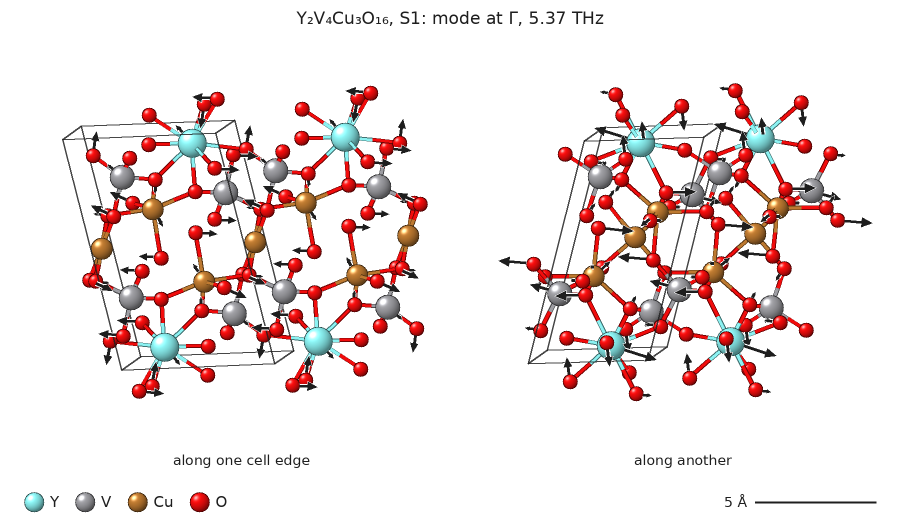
The mode at Γ in which Y carries most of the motion, in S1: 5.37 THz (179 cm⁻¹). By kinetic energy it is 60% Y, 24% O and 11% V. The arrows give the atoms' displacements, much enlarged and seen along two edges of the cell. Those under 15% of the largest are left out.

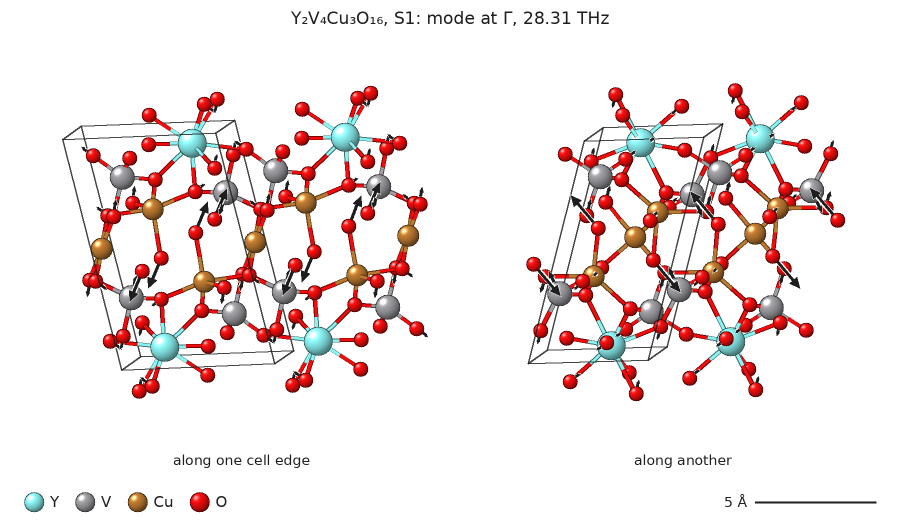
The highest mode at Γ, in S1: 28.31 THz (944 cm⁻¹). By kinetic energy it is 73% O and 27% V. The arrows give the atoms' displacements, much enlarged and seen along two edges of the cell. Those under 15% of the largest are left out.

## S2, at +1.0 meV/atom

Harmonic phonons, in a supercell of 75 atoms: the mean frequency is 11.60 THz and the highest 29.54 THz.
At the few wave vectors tested for instability, no mode lies below 0.3i THz.
The zero-point energy is 72.0 meV/atom. The vibrational free energy is 43.4 meV/atom at 300 K and -164.9 at 900 K, with entropies of 2.39 and 5.26 k per atom.

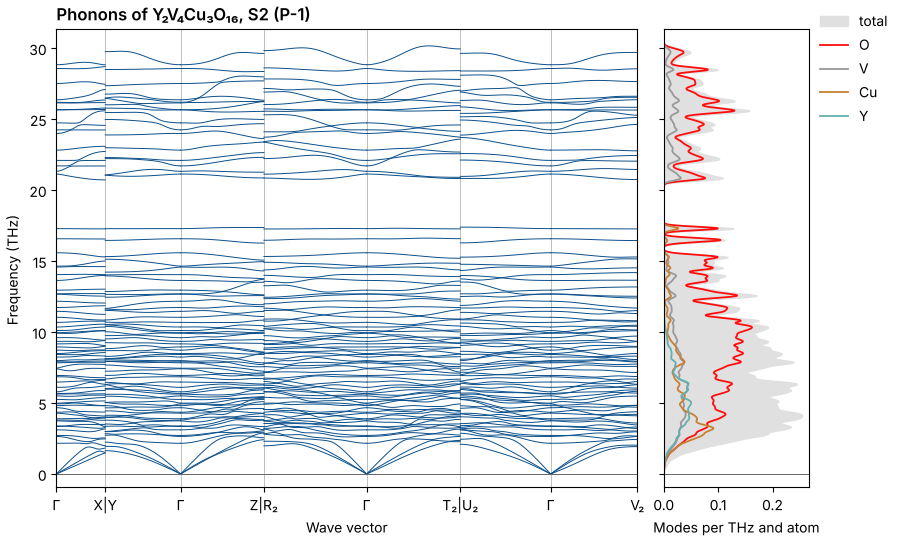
The phonon dispersion of S2, at +1.0 meV/atom, and its density of states by element, from finite displacements in a supercell of 800 atoms in the learned potential, with no splitting of longitudinal and transverse optical modes at Γ. No branch is imaginary. The top tenth of the frequency range, which ends near 30.2 THz, is 80% O and 19% V by kinetic energy, and the lowest 15% of the modes are 34% O, 33% Cu, 17% Y and 16% V.

## S3, at +1.2 meV/atom

Harmonic phonons, in a supercell of 150 atoms: the mean frequency is 11.56 THz and the highest 29.10 THz.
At the few wave vectors tested for instability, no mode lies below 0.3i THz.
The zero-point energy is 71.7 meV/atom. The vibrational free energy is 44.4 meV/atom at 300 K and -160.6 at 900 K, with entropies of 2.32 and 5.20 k per atom.

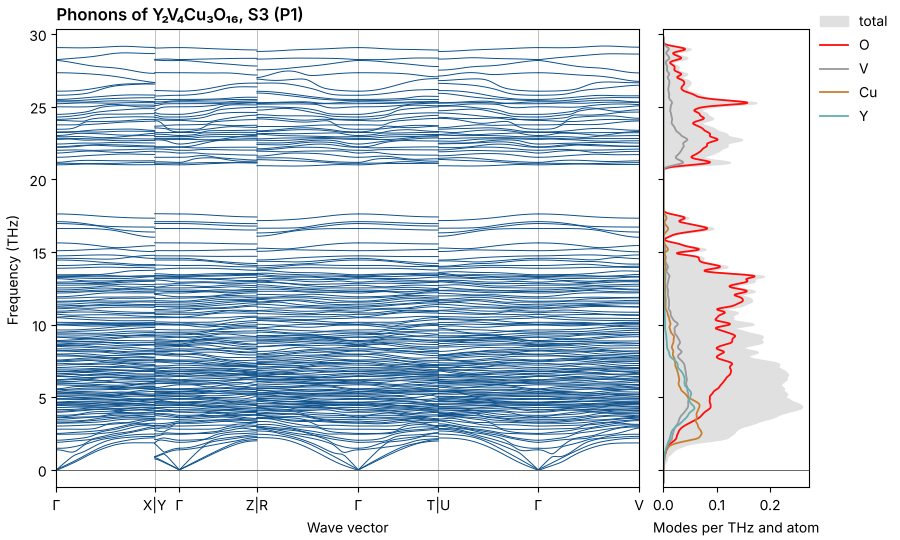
The phonon dispersion of S3, at +1.2 meV/atom, and its density of states by element, from finite displacements in a supercell of 1600 atoms in the learned potential, with no splitting of longitudinal and transverse optical modes at Γ. No branch is imaginary. The top tenth of the frequency range, which ends near 29.2 THz, is 76% O and 23% V by kinetic energy, and the lowest 15% of the modes are 37% Cu, 29% O, 18% Y and 16% V.
